# Growing a film: the amorphous limit and substrates: Zn5SbSe4SCl3, polymorph F3

The nominal charges in Zn5SbSe4SCl3 are Zn +2, Sb +3, Se -2, S -2 and Cl -1.

Five copies of S1, of 126 atoms each, were melted in the learned potential at 2500 K, which is superheated and no melting point, and held there for 8 ps. Each liquid was relaxed as it stood, and also cooled from 1875 to 500 K at 43 K/ps and then relaxed.

To melt it, the crystal was expanded and heated in steps. The slowest element's mean square displacement in each step, as the median of the five, and then in each held liquid over its second half:
```
1200 K  0.39 Å²
1600 K  0.49 Å²
2000 K  0.85 Å²
2500 K  8.45 Å²
in the liquids: 11.6 18.9 18.2 12.9 14.4 Å²
```

Energies in meV/atom at 0 K. Strongest Bragg peak (S1 has 1.00; above 0.5 not counted as a glass). Share of the nominal anions bonded to another one.
```
melt  quench   E - E(S1)  V/V(S1)  Bragg peak  paired anions
   1  at once     +172.8     1.16        0.18           0.07
   2  at once     +197.6     1.14        0.19           0.08
   3  at once     +171.2     1.11        0.19           0.08
   4  at once     +213.2     1.12        0.18           0.17
   5  at once     +202.5     1.10        0.19           0.12
   1  cooled      +147.4     1.16        0.19           0.08
   2  cooled      +127.6     1.12        0.17           0.06
   3  cooled      +122.7     1.13        0.23           0.06
   4  cooled      +154.9     1.08        0.18           0.08
   5  cooled      +129.4     1.17        0.24           0.06
at once: 5 glasses, lowest +171.2, mean +191.5, standard deviation 18.6
cooled: 5 glasses, lowest +122.7, mean +136.4, standard deviation 13.9
```

The samples are small and were cooled in picoseconds, so a real amorphous film would lie lower, and the limit is an upper bound. The standard deviation is between melts, and leaves out the error of the potential. Only lattices were compared, with nothing calculated of the interface or of reactions at it. Matches in large cells often arise by chance. The glasses have more bonds between anions than the crystal, so they aren't quite the same compound in another arrangement.

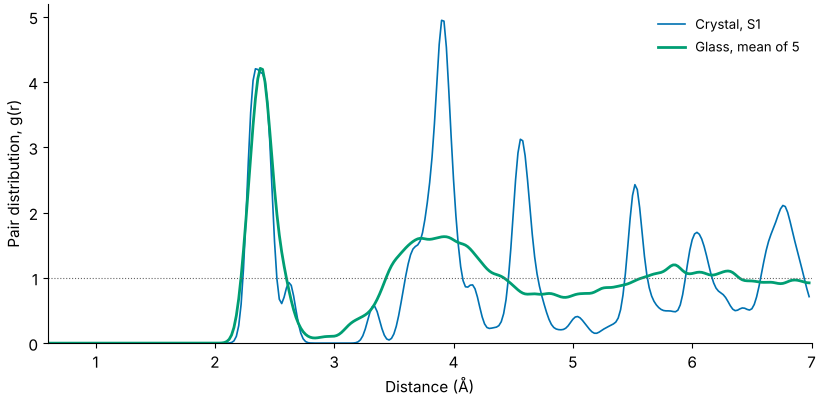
The pair distribution of all atoms in S1 and in the cooled glasses, broadened by 0.05 Å.

Each close polymorph's matches follow. Planes are indexed in the conventional cell on the first line, and a positive strain stretches the film.

```
F3: Pm, a b c 6.386 3.904 13.807, angles 90.0 93.7 90.0, from DFT, at this ordering's positions with shared sites taken as one
substrate  face        film plane  cells, film:substrate  area (Å²)  film's strains (%)
GaP        (0 0 1)     (1 0 1)                       1:4       59.2  -1.28 -1.49
Si         (0 0 1)     (1 0 1)                       1:4       59.1  -1.36 -1.58
CaF2       (0 0 1)     (1 0 1)                       1:4       58.6  -1.76 -1.97
GaAs       (1 1 1)     (1 0 0)                       1:4       55.3  +2.32 +0.23
Ge         (1 1 1)     (1 0 0)                       1:4       55.4  +2.40 +0.31
SrTiO3     (0 0 1)     (1 0 1)                       1:4       60.7  +0.03 -0.19
substrates that match: 12 of 29, the first 6 shown
```

```
F1: Pm, a b c 3.927 3.907 21.464, angles 90.0 94.7 90.0, from DFT, at this ordering's positions with shared sites taken as one
substrate  face        film plane  cells, film:substrate  area (Å²)  film's strains (%)
GaP        (0 0 1)     (0 0 1)                       1:1       14.8  -1.55 -2.07
Si         (0 0 1)     (0 0 1)                       1:1       14.8  -1.64 -2.16
CaF2       (0 0 1)     (0 0 1)                       1:1       14.6  -2.03 -2.55
NaCl       (0 0 1)     (0 0 1)                       1:1       15.4  +0.47 -0.06
SrTiO3     (0 0 1)     (0 0 1)                       1:1       15.2  -0.25 -0.78
LiF        (0 0 1)     (0 0 1)                       1:2       15.8  +1.80 +1.26
substrates that match: 9 of 29, the first 6 shown
```

```
F2: P1, a b c 5.547 11.159 21.519, angles 86.5 86.6 89.7, from DFT, at this ordering's positions with shared sites taken as one
substrate  face        film plane  cells, film:substrate  area (Å²)  film's strains (%)
GaP        (0 0 1)     (0 0 1)                       1:4       59.2  -1.85 -2.62
Si         (0 0 1)     (0 0 1)                       1:4       59.1  -1.93 -2.70
NaCl       (0 0 1)     (0 0 1)                       1:4       61.6  +0.17 -0.61
SrTiO3     (0 0 1)     (0 0 1)                       1:4       60.7  -0.55 -1.32
LiF        (0 0 1)     (0 0 1)                       1:8       63.3  +1.50 +0.70
KTaO3      (0 0 1)     (0 0 1)                       1:4       63.4  +1.62 +0.83
substrates that match: 11 of 29, the first 6 shown
```

```
S318: Cm, a b c 55.594 3.902 6.389, angles 90.0 91.9 90.0, from DFT
substrate  face        film plane  cells, film:substrate  area (Å²)  film's strains (%)
GaP        (1 1 1)     (4 0 -1)                      1:9      115.3  -0.78 -1.43
Si         (1 1 1)     (4 0 -1)                      1:9      115.1  -0.87 -1.51
CaF2       (1 1 1)     (4 0 -1)                      1:9      114.2  -1.27 -1.91
LiF        (0 0 1)     (4 0 -1)                     1:15      118.6  +1.93 -1.28
substrates that match: 4 of 29
```

```
S352: Cm, a b c 28.306 3.896 6.390, angles 90.0 98.7 90.0, from DFT
substrate  face        film plane  cells, film:substrate  area (Å²)  film's strains (%)
LiF        (0 0 1)     (0 0 1)                       1:7       55.4  +2.09 -1.65
Si         (1 1 1)     (2 0 1)                       1:5       63.9  +1.57 -1.36
GaP        (1 1 1)     (2 0 1)                       1:5       64.1  +1.66 -1.28
CaF2       (1 1 1)     (2 0 1)                       1:5       63.4  +1.17 -1.76
GaAs       (1 1 1)     (4 0 -1)                      1:5       69.1  +2.54 -1.62
Ge         (1 1 1)     (4 0 -1)                      1:5       69.2  +2.63 -1.54
substrates that match: 10 of 29, the first 6 shown
```

```
S390: Cm, a b c 28.217 3.904 6.388, angles 90.0 97.2 90.0, from DFT
substrate  face        film plane  cells, film:substrate  area (Å²)  film's strains (%)
LiF        (0 0 1)     (0 0 1)                       1:7       55.4  +1.88 -1.34
CaF2       (1 1 1)     (2 0 1)                       1:5       63.4  +2.30 -1.95
Si         (1 1 1)     (2 0 1)                       1:5       63.9  +2.71 -1.56
Ge         (1 1 1)     (4 0 -1)                      1:5       69.2  +2.42 -2.78
GaP        (1 1 1)     (2 0 1)                       1:5       64.1  +2.80 -1.48
GaAs       (1 1 1)     (4 0 -1)                      1:5       69.1  +2.33 -2.86
substrates that match: 9 of 29, the first 6 shown
```

```
S469: Pm, a b c 3.961 3.892 21.681, angles 90.0 95.0 90.0, from DFT
substrate  face        film plane  cells, film:substrate  area (Å²)  film's strains (%)
GaP        (0 0 1)     (0 0 1)                       1:1       14.8  -1.18 -2.91
Si         (0 0 1)     (0 0 1)                       1:1       14.8  -1.26 -2.99
NaCl       (0 0 1)     (0 0 1)                       1:1       15.4  +0.86 -0.91
SrTiO3     (0 0 1)     (0 0 1)                       1:1       15.2  +0.13 -1.62
LiF        (0 0 1)     (0 0 1)                       1:2       15.8  +2.19 +0.40
KTaO3      (0 0 1)     (0 0 1)                       1:1       15.9  +2.32 +0.52
substrates that match: 9 of 29, the first 6 shown
```

```
S460: Pm, a b c 6.394 3.883 27.817, angles 90.0 93.9 90.0, from DFT
substrate  face        film plane  cells, film:substrate  area (Å²)  film's strains (%)
Cu         (1 1 1)     (0 0 1)                       2:9       49.4  +2.30 -2.74
BaF2       (1 1 1)     (0 0 1)                       2:3       49.4  +2.27 -2.76
SrTiO3     (1 1 0)     (1 0 0)                       1:5      107.4  +0.36 -0.94
NaCl       (0 0 1)     (1 0 0)                       1:7      107.9  +1.09 -1.22
GaP        (1 1 0)     (1 0 0)                       1:5      104.6  -0.95 -2.23
Si         (1 1 0)     (1 0 0)                       1:5      104.4  -1.04 -2.32
substrates that match: 11 of 29, the first 6 shown
```

Those substrates' conventional cells, in Å, as relaxed in r²SCAN+rVV10:
```
GaP      F-43m     5.439 5.439 5.439
Si       Fd-3m     5.434 5.434 5.434
CaF2     Fm-3m     5.413 5.413 5.413
GaAs     F-43m     5.649 5.649 5.649
Ge       Fd-3m     5.654 5.654 5.654
SrTiO3   Pm-3m     3.897 3.897 3.897
NaCl     Fm-3m     5.551 5.551 5.551
LiF      Fm-3m     3.977 3.977 3.977
KTaO3    Pm-3m     3.982 3.982 3.982
Cu       Fm-3m     3.561 3.561 3.561
BaF2     Fm-3m     6.166 6.166 6.166
```
